# Piezoelectricity, polarisation and second harmonics: Ca2GaBr3O10, polymorph S15

The nominal charges in Ca2GaBr3O10 are Ca +2, Ga +1, Br +5 and O -2.

In the relaxation for the vibrations an atom moved by 0.73 Å, so this structure differs from the one that VASP relaxed.

## Strained cells

The point group 1 has no inversion centre, so a strain can polarise the crystal. The relaxed cell was strained in each of the six ways, in both senses, with the atoms held at their fractional places. Each cell gave its polarisation as a Berry phase, its stress and its forces, in r²SCAN+rVV10 in our DFT code, on a mesh of 5×4×2 k-points. Shears are engineering strains, and a positive stress is a tension. The phases are along the cell's three vectors, in cycles, and only their changes mean anything. For each cell our DFT code printed the axis, the mesh, and the electronic, ionic and total phases, and returned the stress in GPa, as xx, yy, zz, yz, xz and xy, and the forces in eV/Å:

```
strain xx +1%
b1 5×4×2 0.02213359 105.56668444 105.58881803
b2 5×4×2 -0.19974277 124.18467283 123.98493006
b3 5×4×2 -0.37158338 116.33881056 115.96722718
stress 0.7305 0.3363 0.2376 -0.0290 -0.0245 -0.0019
O1 0.00090 -0.00136 0.00193
O2 0.03669 -0.06904 -0.07248
O3 0.01373 -0.06009 -0.03850
O4 -0.09115 0.15072 -0.08777
O5 0.00033 -0.00216 0.00396
O6 0.00046 0.00052 0.00328
O7 0.00021 0.00210 0.00234
O8 -0.15456 -0.16769 0.15582
O9 0.09067 -0.14622 0.08700
O10 -0.01951 0.05681 0.04311
O11 0.00085 -0.00113 -0.00394
O12 -0.03774 0.07318 0.07062
O13 0.15121 0.16440 -0.15923
O14 -0.00008 -0.00201 -0.00006
O15 0.00009 -0.00169 0.00055
O16 0.00048 -0.00057 -0.00180
O17 0.09798 -0.00161 -0.05351
O18 -0.02958 0.02578 -0.01654
O19 0.09912 0.00264 -0.05248
O20 -0.03140 -0.02653 -0.01599
Ca1 0.02292 0.00055 -0.01061
Ca2 -0.02239 0.00198 -0.04927
Ca3 0.03577 -0.00084 0.05064
Ca4 -0.02247 -0.00259 -0.04861
Ga1 -0.05784 -0.07944 0.12203
Ga2 -0.05950 0.07942 0.12469
Br1 -0.00238 0.00206 0.00102
Br2 -0.01801 0.00043 -0.02551
Br3 0.00262 -0.00389 -0.01648
Br4 0.00265 0.00350 -0.01856
Br5 -0.00141 0.00279 0.00362
Br6 -0.00865 0.00004 0.00068

strain xx -1%
b1 5×4×2 0.01877683 105.56668444 105.58546127
b2 5×4×2 -0.19943879 124.18467283 123.98523404
b3 5×4×2 -0.36992469 116.33881056 115.96888587
stress -0.7859 -0.3653 -0.2611 0.0292 0.0272 0.0029
O1 -0.00092 0.00024 -0.00117
O2 -0.03790 0.07247 0.07624
O3 -0.01368 0.06230 0.03995
O4 0.09100 -0.15379 0.08935
O5 -0.00023 0.00566 -0.00193
O6 -0.00049 -0.00206 -0.00257
O7 -0.00006 0.00211 -0.00013
O8 0.15583 0.17243 -0.16005
O9 -0.09066 0.14891 -0.08818
O10 0.01961 -0.05865 -0.04447
O11 -0.00098 0.00269 0.00349
O12 0.03894 -0.07702 -0.07428
O13 -0.15222 -0.16867 0.16370
O14 0.00001 -0.00235 -0.00231
O15 -0.00031 -0.00134 -0.00306
O16 -0.00059 0.00197 0.00078
O17 -0.11036 0.00444 0.06076
O18 0.02875 -0.02764 0.01675
O19 -0.11116 -0.00572 0.05910
O20 0.03087 0.02842 0.01645
Ca1 -0.02420 -0.00056 0.00843
Ca2 0.02348 -0.00208 0.05095
Ca3 -0.03864 0.00092 -0.05626
Ca4 0.02335 0.00286 0.05021
Ga1 0.06996 0.08898 -0.13194
Ga2 0.07215 -0.08901 -0.13455
Br1 0.00219 -0.00251 -0.00147
Br2 0.01940 -0.00042 0.02880
Br3 -0.00269 0.00384 0.01844
Br4 -0.00264 -0.00343 0.02067
Br5 0.00139 -0.00281 -0.00407
Br6 0.01082 -0.00013 0.00234

strain yy +1%
b1 5×4×2 0.01948878 105.56668444 105.58617322
b2 5×4×2 -0.19981247 124.18467283 123.98486036
b3 5×4×2 -0.37147282 116.33881056 115.96733775
stress 0.3383 1.4539 0.6055 0.0385 -0.0187 -0.0775
O1 -0.01624 0.48675 -0.34009
O2 0.13540 -0.26062 -0.26056
O3 0.15379 -0.42782 -0.29781
O4 -0.23806 0.38704 -0.23385
O5 -0.03009 -0.44137 -0.33782
O6 0.00465 0.43490 -0.34051
O7 -0.01328 -0.61204 -0.31863
O8 -0.17912 -0.19717 0.18381
O9 0.23817 -0.39174 0.23424
O10 -0.15764 0.43199 0.29793
O11 0.01490 -0.48455 0.33955
O12 -0.13417 0.25857 0.26062
O13 0.17986 0.20099 -0.18403
O14 0.01295 0.61076 0.31907
O15 0.02995 0.44388 0.33563
O16 -0.00368 -0.43511 0.33468
O17 -0.04156 0.10509 -0.02984
O18 -0.06288 0.13566 -0.06977
O19 -0.04010 -0.10345 -0.02982
O20 -0.06467 -0.13481 -0.06788
Ca1 0.03068 0.00093 -0.01260
Ca2 -0.00759 0.01483 -0.00480
Ca3 -0.03702 0.00075 0.04922
Ca4 -0.00770 -0.01435 -0.00449
Ga1 0.10233 0.04833 0.10737
Ga2 0.10031 -0.05384 0.10761
Br1 0.00700 -0.02033 0.03132
Br2 0.00635 -0.00080 -0.03166
Br3 -0.00206 0.00879 -0.02950
Br4 -0.00216 -0.01029 -0.02693
Br5 0.00688 0.01884 0.02579
Br6 0.01485 0.00020 -0.00633

strain yy -1%
b1 5×4×2 0.02131286 105.56668444 105.58799730
b2 5×4×2 -0.19938637 124.18467283 123.98528645
b3 5×4×2 -0.37004092 116.33881056 115.96876965
stress -0.3633 -1.5409 -0.6611 -0.0440 0.0158 0.0840
O1 0.01740 -0.51016 0.36375
O2 -0.14264 0.26907 0.27438
O3 -0.16415 0.44728 0.31814
O4 0.25181 -0.40087 0.24731
O5 0.03215 0.46240 0.36105
O6 -0.00501 -0.45385 0.36234
O7 0.01447 0.65257 0.34662
O8 0.18529 0.19992 -0.18998
O9 -0.25205 0.40609 -0.24763
O10 0.16818 -0.45174 -0.31763
O11 -0.01597 0.50774 -0.36295
O12 0.14130 -0.26668 -0.27458
O13 -0.18594 -0.20418 0.19022
O14 -0.01411 -0.65109 -0.34708
O15 -0.03195 -0.46516 -0.35871
O16 0.00379 0.45412 -0.35618
O17 0.04646 -0.11362 0.03235
O18 0.06953 -0.14561 0.07679
O19 0.04537 0.11178 0.03174
O20 0.07158 0.14454 0.07488
Ca1 -0.03246 -0.00100 0.01213
Ca2 0.00832 -0.01521 0.00280
Ca3 0.04099 -0.00079 -0.05130
Ca4 0.00825 0.01481 0.00247
Ga1 -0.11535 -0.05549 -0.11690
Ga2 -0.11251 0.06125 -0.11712
Br1 -0.00807 0.02282 -0.03372
Br2 -0.00621 0.00100 0.03563
Br3 0.00215 -0.00984 0.03296
Br4 0.00235 0.01142 0.03022
Br5 -0.00773 -0.02116 -0.02788
Br6 -0.01522 -0.00034 0.00586

strain zz +1%
b1 5×4×2 0.02052709 105.56668444 105.58721153
b2 5×4×2 -0.19912432 124.18467283 123.98554851
b3 5×4×2 -0.36878389 116.33881056 115.97002668
stress 0.2400 0.6111 0.8955 0.0192 -0.0434 -0.0312
O1 -0.00778 0.24274 -0.17646
O2 0.13679 -0.26210 -0.26321
O3 0.07915 -0.21096 -0.13752
O4 -0.08762 0.14346 -0.09078
O5 -0.01796 -0.26154 -0.21033
O6 0.00201 0.26483 -0.21170
O7 -0.00217 -0.17309 -0.09464
O8 -0.16262 -0.17561 0.17253
O9 0.08781 -0.14286 0.09165
O10 -0.08031 0.21513 0.14924
O11 0.00754 -0.24244 0.17900
O12 -0.13727 0.25982 0.26234
O13 0.16464 0.17590 -0.17350
O14 0.00340 0.17364 0.09347
O15 0.01686 0.26330 0.20676
O16 -0.00282 -0.26607 0.21152
O17 0.00892 -0.01107 -0.00152
O18 -0.03113 0.03139 -0.02150
O19 0.00851 0.01041 -0.00126
O20 -0.03197 -0.03065 -0.02010
Ca1 0.02612 -0.00085 -0.11240
Ca2 -0.01796 0.01849 -0.06462
Ca3 -0.02005 -0.00117 0.09898
Ca4 -0.01772 -0.01864 -0.06530
Ga1 0.02789 0.03975 -0.06388
Ga2 0.02882 -0.03945 -0.05885
Br1 0.00393 0.00684 0.22476
Br2 -0.00774 -0.00025 -0.05428
Br3 0.00603 0.00467 -0.05934
Br4 0.00635 -0.00353 -0.06112
Br5 0.00324 -0.00952 0.22309
Br6 0.00715 -0.00058 0.02893

strain zz -1%
b1 5×4×2 0.02030599 105.56668444 105.58699043
b2 5×4×2 -0.20005831 124.18467283 123.98461452
b3 5×4×2 -0.37271635 116.33881056 115.96609422
stress -0.2585 -0.6550 -0.9475 -0.0219 0.0457 0.0346
O1 0.00809 -0.25036 0.17881
O2 -0.14420 0.27611 0.27153
O3 -0.08174 0.21803 0.13790
O4 0.08911 -0.14599 0.09123
O5 0.01869 0.27308 0.21565
O6 -0.00206 -0.27469 0.21532
O7 0.00226 0.17976 0.09684
O8 0.16742 0.18064 -0.17471
O9 -0.08944 0.14527 -0.09171
O10 0.08320 -0.22260 -0.15106
O11 -0.00789 0.25031 -0.18169
O12 0.14460 -0.27359 -0.27079
O13 -0.16947 -0.18091 0.17546
O14 -0.00356 -0.18039 -0.09524
O15 -0.01748 -0.27496 -0.21170
O16 0.00281 0.27610 -0.21540
O17 -0.00948 0.01104 0.00051
O18 0.03285 -0.03149 0.02341
O19 -0.00855 -0.01052 -0.00031
O20 0.03386 0.03070 0.02227
Ca1 -0.02727 0.00094 0.11982
Ca2 0.01866 -0.01922 0.06638
Ca3 0.02111 0.00139 -0.10648
Ca4 0.01821 0.01955 0.06715
Ga1 -0.03041 -0.04467 0.08223
Ga2 -0.03085 0.04424 0.07724
Br1 -0.00358 -0.01059 -0.24654
Br2 0.00780 0.00029 0.05584
Br3 -0.00617 -0.00476 0.06130
Br4 -0.00642 0.00347 0.06330
Br5 -0.00265 0.01332 -0.24445
Br6 -0.00743 0.00055 -0.03204

strain yz +2%
b1 5×4×2 0.01738171 105.56668444 105.58406615
b2 5×4×2 -0.20581570 124.18467283 123.97885712
b3 5×4×2 -0.37058067 116.33881056 115.96822989
stress -0.0723 0.0214 0.0099 1.2820 -0.0607 -0.0333
O1 0.02175 -0.74024 0.51683
O2 0.26820 -0.51584 -0.52002
O3 0.22193 -0.59384 -0.41786
O4 0.30651 -0.50163 0.29821
O5 -0.04454 -0.67353 -0.51868
O6 -0.00618 -0.73479 0.56759
O7 -0.01189 -0.64525 -0.35218
O8 0.36748 0.39442 -0.37390
O9 -0.30443 0.50009 -0.29756
O10 -0.22029 0.59123 0.42644
O11 -0.02383 0.73775 -0.51895
O12 -0.26726 0.51522 0.51669
O13 -0.36723 -0.39309 0.37461
O14 0.01316 0.64553 0.35325
O15 0.04524 0.66827 0.52358
O16 0.00614 0.72490 -0.57124
O17 0.11858 -0.08147 -0.00732
O18 0.09332 -0.14309 0.06177
O19 -0.11459 -0.07449 0.00507
O20 -0.08708 -0.13822 -0.05673
Ca1 -0.00303 -0.04087 0.00451
Ca2 -0.04947 -0.01269 0.04381
Ca3 0.00362 0.08109 -0.00908
Ca4 0.05189 -0.01152 -0.03908
Ga1 0.05430 0.22713 0.03317
Ga2 -0.06463 0.23595 -0.04044
Br1 -0.01550 0.07927 0.01890
Br2 0.00079 -0.05357 0.00061
Br3 -0.01349 -0.05189 0.00684
Br4 0.01290 -0.05040 0.00100
Br5 0.00910 0.06148 -0.02772
Br6 -0.00142 -0.00591 -0.00216

strain yz -2%
b1 5×4×2 0.02352150 105.56668444 105.59020594
b2 5×4×2 -0.19341048 124.18467283 123.99126235
b3 5×4×2 -0.37093854 116.33881056 115.96787202
stress 0.0441 -0.1435 -0.0725 -1.2879 0.0657 0.0424
O1 -0.01941 0.68206 -0.48281
O2 -0.29496 0.55556 0.56035
O3 -0.24242 0.64038 0.44428
O4 -0.28650 0.47517 -0.28751
O5 0.04942 0.73370 0.56044
O6 0.00561 0.67582 -0.52642
O7 0.01306 0.69679 0.36920
O8 -0.34307 -0.37604 0.35650
O9 0.28399 -0.47276 0.28743
O10 0.24125 -0.63799 -0.45176
O11 0.02190 -0.68000 0.48439
O12 0.29369 -0.55447 -0.55672
O13 0.34210 0.37417 -0.35739
O14 -0.01425 -0.69717 -0.37034
O15 -0.05005 -0.72918 -0.56437
O16 -0.00545 -0.66607 0.53090
O17 -0.11485 0.07544 0.00609
O18 -0.08635 0.14370 -0.05680
O19 0.11886 0.08048 -0.00676
O20 0.09419 0.13726 0.06149
Ca1 -0.00406 0.04080 0.00485
Ca2 0.05127 0.00934 -0.03898
Ca3 0.00127 -0.08123 -0.00648
Ca4 -0.05022 0.01512 0.04411
Ga1 -0.06444 -0.23352 -0.04116
Ga2 0.05499 -0.22923 0.03237
Br1 0.01392 -0.07466 -0.02502
Br2 0.00105 0.05376 0.00276
Br3 0.01283 0.05177 -0.00266
Br4 -0.01343 0.05034 0.00292
Br5 -0.01036 -0.06506 0.02340
Br6 0.00045 0.00574 0.00364

strain xz +2%
b1 5×4×2 0.00990588 105.56668444 105.57659033
b2 5×4×2 -0.19982590 124.18467283 123.98484693
b3 5×4×2 -0.37126152 116.33881056 115.96754904
stress -0.0723 -0.0492 -0.1047 -0.0635 0.5064 -0.0582
O1 -0.00063 0.02098 -0.01731
O2 -0.14834 0.28919 0.28634
O3 -0.07546 0.22202 0.15176
O4 -0.17844 0.29533 -0.18111
O5 0.00105 -0.04848 -0.03766
O6 0.00538 -0.00620 0.00377
O7 -0.00035 -0.01137 -0.00371
O8 0.32466 0.36501 -0.34488
O9 0.17627 -0.29325 0.18111
O10 0.08467 -0.22320 -0.15737
O11 -0.00392 -0.02420 0.01656
O12 0.14396 -0.28671 -0.28742
O13 -0.33346 -0.36421 0.34781
O14 0.00446 0.01180 0.00571
O15 0.00923 0.05015 0.03555
O16 -0.00167 0.00552 -0.00517
O17 -0.12475 0.11019 0.02525
O18 -0.02471 0.10742 -0.07882
O19 -0.12092 -0.10910 0.02347
O20 -0.02575 -0.10862 -0.08107
Ca1 -0.02848 0.00047 0.03960
Ca2 -0.09204 -0.04839 -0.02327
Ca3 0.07207 0.00282 -0.02751
Ca4 -0.09068 0.04883 -0.02248
Ga1 0.24176 0.10148 0.04717
Ga2 0.24306 -0.10278 0.04558
Br1 0.02196 -0.00318 0.00753
Br2 -0.05032 -0.00007 -0.01374
Br3 -0.02801 -0.02561 0.01874
Br4 -0.03242 0.02511 0.01825
Br5 0.02574 -0.00012 0.00312
Br6 0.00611 -0.00078 0.02411

strain xz -2%
b1 5×4×2 0.03100760 105.56668444 105.59769204
b2 5×4×2 -0.19938016 124.18467283 123.98529267
b3 5×4×2 -0.37031323 116.33881056 115.96849734
stress 0.0308 0.0200 0.0734 0.0628 -0.5070 0.0582
O1 0.00012 -0.01969 0.01674
O2 0.14682 -0.27447 -0.27468
O3 0.07714 -0.21451 -0.14944
O4 0.18157 -0.30765 0.18418
O5 -0.00204 0.04926 0.03841
O6 -0.00524 0.00752 -0.00505
O7 -0.00021 0.01389 0.00492
O8 -0.31113 -0.34249 0.33095
O9 -0.17960 0.30560 -0.18502
O10 -0.08487 0.21593 0.15329
O11 0.00422 0.02294 -0.01529
O12 -0.14197 0.27206 0.27603
O13 0.32026 0.34157 -0.33256
O14 -0.00424 -0.01442 -0.00738
O15 -0.00807 -0.05069 -0.03639
O16 0.00143 -0.00668 0.00648
O17 0.12090 -0.10725 -0.02681
O18 0.02097 -0.11170 0.07230
O19 0.11815 0.10631 -0.02588
O20 0.02236 0.11290 0.07479
Ca1 0.02955 -0.00050 -0.02969
Ca2 0.09592 0.04691 0.03270
Ca3 -0.07494 -0.00234 0.02635
Ca4 0.09431 -0.04718 0.03198
Ga1 -0.23881 -0.09928 -0.05508
Ga2 -0.23912 0.10007 -0.05377
Br1 -0.02144 0.00325 -0.00789
Br2 0.05252 0.00011 0.01733
Br3 0.02749 0.02561 -0.01480
Br4 0.03197 -0.02504 -0.01374
Br5 -0.02488 -0.00070 -0.00468
Br6 -0.00908 0.00069 -0.02832

strain xy +2%
b1 5×4×2 0.01933764 105.56668444 105.58602208
b2 5×4×2 -0.20169370 124.18467283 123.98297913
b3 5×4×2 -0.37086701 116.33881056 115.96794356
stress -0.0257 -0.1831 -0.0784 -0.0368 -0.0595 0.7236
O1 -0.00031 -0.03086 0.01993
O2 -0.14096 0.28453 0.29050
O3 -0.12705 0.32535 0.23841
O4 0.30990 -0.50382 0.30591
O5 -0.01591 -0.06177 -0.04600
O6 0.00241 0.01153 -0.00679
O7 -0.00442 -0.02801 -0.01206
O8 -0.33418 -0.35864 0.33999
O9 -0.29945 0.50458 -0.30407
O10 0.11907 -0.33619 -0.23931
O11 -0.00573 0.02917 -0.02064
O12 0.15069 -0.28242 -0.28901
O13 0.32736 0.35846 -0.33981
O14 0.00481 0.02609 0.01275
O15 0.00686 0.06064 0.04767
O16 -0.00324 -0.00886 0.00627
O17 -0.00913 -0.07638 0.09961
O18 0.05946 -0.14301 0.08984
O19 0.01216 -0.06442 -0.09177
O20 -0.05575 -0.13218 -0.08714
Ca1 -0.00126 0.05437 0.00286
Ca2 -0.01016 -0.01182 -0.04380
Ca3 0.00001 -0.05557 0.00167
Ca4 0.01266 -0.01175 0.05067
Ga1 -0.16027 0.19613 0.05193
Ga2 0.15305 0.18585 -0.06823
Br1 0.00630 0.01320 -0.02070
Br2 0.00049 0.00403 -0.00035
Br3 -0.00613 -0.00143 -0.01338
Br4 0.00551 -0.00260 0.01107
Br5 0.00388 0.01433 0.01466
Br6 -0.00066 0.04148 -0.00076

strain xy -2%
b1 5×4×2 0.02151201 105.56668444 105.58819645
b2 5×4×2 -0.19750181 124.18467283 123.98717102
b3 5×4×2 -0.37074506 116.33881056 115.96806551
stress -0.0161 0.1399 0.0533 0.0387 0.0569 -0.7225
O1 -0.00039 0.03454 -0.02220
O2 0.13928 -0.27358 -0.27597
O3 0.12924 -0.31387 -0.22949
O4 -0.29920 0.47584 -0.28508
O5 0.01475 0.06131 0.04539
O6 -0.00254 -0.00829 0.00447
O7 0.00422 0.02640 0.01100
O8 0.34923 0.37670 -0.36387
O9 0.28848 -0.47676 0.28377
O10 -0.12060 0.32499 0.22937
O11 0.00609 -0.03239 0.02294
O12 -0.14904 0.27071 0.27440
O13 -0.34142 -0.37618 0.36314
O14 -0.00431 -0.02439 -0.01153
O15 -0.00540 -0.06003 -0.04711
O16 0.00271 0.00586 -0.00414
O17 0.00994 0.06701 -0.09102
O18 -0.05400 0.12855 -0.08642
O19 -0.01137 0.07330 0.09980
O20 0.06185 0.14689 0.09101
Ca1 -0.00159 -0.05431 0.00256
Ca2 0.01314 0.01188 0.05028
Ca3 0.00084 0.05588 -0.00074
Ca4 -0.00994 0.01173 -0.04420
Ga1 0.15182 -0.19041 -0.07008
Ga2 -0.16037 -0.19163 0.05038
Br1 -0.00674 -0.01331 0.01889
Br2 -0.00164 -0.00396 -0.00047
Br3 0.00686 0.00136 0.01289
Br4 -0.00465 0.00259 -0.01161
Br5 -0.00436 -0.01484 -0.01582
Br6 -0.00085 -0.04157 -0.00060
```

A change of one cycle is a polarisation of one electron's charge times that vector over the volume. For the strain zz the phases change by 0.00022, 0.00093, 0.00393 over 2%. Multiplying by the unstrained vectors, dividing by 642.24 Å³ and by the strain, and taking 1 e/Å² as 16.022 C/m² gives -0.002, 0.003, 0.072 C/m² along x, y and z. Here and below a 3×6 matrix has the polarisation along x, y and z as rows and the strains xx, yy, zz, yz, xz and xy as columns. With the atoms held, and averaged over the symmetry, the piezoelectric tensor e in C/m² is:

```
 0.024  -0.011  -0.002   0.000  -0.072   0.000
 0.000  -0.002   0.003  -0.062  -0.001  -0.021
-0.030  -0.026   0.072   0.003  -0.009  -0.001
```

Real atoms don't stay put. The strain's forces on them, Λ, shift them by Φ⁻¹Λ, where Φ is the force constants, and the Born charges turn those shifts into a polarisation. The shifts, in Å for a strain of 1, are the following for one atom of each site, along x, y and z:

| Site | xx | yy | zz | yz | xz | xy |
| --- | --- | --- | --- | --- | --- | --- |
| O1 | 0.57 -1.06 -0.09 | -0.84 2.48 -0.86 | -0.87 0.23 0.15 | -1.21 -1.43 0.42 | 0.94 -1.21 -0.01 | -2.29 0.73 -0.23 |
| O2 | -1.69 1.64 -1.16 | 0.99 -1.71 -1.55 | 1.90 -3.26 -0.34 | 0.45 -1.39 -1.37 | -2.22 3.39 0.09 | 1.68 -0.11 1.16 |
| O3 | -1.78 -0.08 0.52 | -1.47 0.66 0.58 | -0.54 0.48 2.68 | -0.30 0.92 -0.35 | 2.45 -0.19 -0.59 | -0.60 -2.14 -0.25 |
| O4 | -1.01 0.61 -0.03 | 0.72 0.27 0.55 | 0.81 0.47 1.00 | 0.21 -0.74 0.35 | 2.23 0.56 -0.88 | 3.25 -0.81 0.75 |
| O5 | 0.63 -0.83 1.08 | 0.11 0.12 -0.83 | -0.93 1.92 -2.15 | 3.63 -1.53 0.29 | 2.00 -0.45 -0.68 | 0.51 -2.46 -0.75 |
| O6 | 0.47 0.04 0.05 | 0.37 1.19 -0.93 | -0.65 -0.31 -0.87 | -1.13 -2.93 -0.48 | -0.80 -0.40 0.04 | -1.43 -0.28 0.02 |
| O7 | -0.19 1.89 0.23 | -0.59 -4.19 -0.09 | 0.17 -0.90 0.41 | -0.91 0.46 -0.77 | 1.66 2.10 0.49 | -2.14 -0.40 0.49 |
| O8 | -2.04 -0.79 -0.82 | 0.48 0.44 -0.38 | 1.61 0.83 -0.94 | 0.17 -1.16 0.27 | -3.61 0.47 -0.84 | -0.58 -0.02 0.11 |
| O9 | 1.05 0.79 -1.25 | -0.10 -0.81 1.11 | -1.69 -0.11 3.10 | 4.33 2.21 0.15 | 1.72 0.16 -0.46 | 1.61 -0.70 1.67 |
| O10 | 1.07 0.20 1.81 | -2.77 1.99 -0.64 | -1.24 1.66 1.28 | -0.68 0.36 1.21 | 3.33 -0.72 0.29 | -1.83 -1.93 -1.69 |
| O11 | 0.73 -1.14 -0.22 | 0.14 1.33 -1.15 | -0.93 0.54 1.28 | -1.30 -0.54 0.69 | -0.95 -0.79 0.70 | -2.15 0.70 -0.33 |
| O12 | -1.19 0.33 0.62 | 1.97 -0.09 -1.85 | 0.30 -0.48 -3.14 | 0.49 -1.42 -0.52 | -4.28 0.10 1.86 | 1.28 0.79 -0.36 |
| O13 | -0.78 -1.00 -0.47 | 0.54 1.74 0.28 | 1.16 -0.01 -2.93 | 0.35 -1.90 0.40 | -2.45 -0.23 0.22 | 0.64 -0.07 0.53 |
| O14 | 0.65 1.19 1.51 | -2.69 -1.92 -2.28 | -1.08 -0.55 0.38 | -0.34 0.01 1.12 | 3.45 1.61 1.36 | -0.59 -0.08 -0.13 |
| O15 | 1.38 -1.36 1.70 | -0.88 1.72 -1.58 | -2.21 1.78 -1.12 | 4.02 -2.67 2.67 | 2.49 -0.36 -0.77 | 1.79 -2.17 -1.15 |
| O16 | 0.29 -0.83 -1.06 | 0.34 -0.42 -1.77 | -0.54 -0.58 -0.50 | -0.90 -2.19 -0.48 | -1.44 -0.71 -0.36 | -1.38 -0.84 -0.68 |
| O17 | 1.08 0.68 -0.16 | 0.78 1.04 0.89 | 0.30 -0.12 0.31 | -0.41 1.04 -0.14 | -0.04 -0.16 0.09 | 0.32 0.56 0.27 |
| O18 | -0.40 0.04 -0.02 | -0.22 0.09 0.88 | 0.26 -0.11 0.24 | -0.40 0.92 -0.26 | -0.16 -0.21 -0.08 | 0.17 0.38 0.03 |
| O19 | 1.08 -0.60 -0.14 | 0.79 -1.44 0.95 | 0.33 -0.11 0.40 | -0.46 1.04 -0.06 | -0.04 -0.24 0.03 | -0.05 0.58 -0.06 |
| O20 | -0.39 0.02 0.06 | -0.27 -0.49 0.75 | 0.22 -0.17 0.15 | -0.46 0.96 -0.32 | -0.15 -0.18 -0.07 | 0.02 0.38 0.12 |
| Ca1 | 0.18 -0.01 0.26 | 0.78 -0.16 0.68 | 0.23 -0.13 -1.32 | -0.44 -0.33 -0.32 | -1.53 -0.19 -0.06 | 0.06 0.98 0.00 |
| Ca2 | 0.18 -0.43 -1.34 | 0.48 0.12 0.37 | 0.22 -0.01 -0.93 | -0.53 -0.11 -0.09 | -1.44 -0.18 -0.02 | 0.62 -0.50 -1.08 |
| Ca3 | 0.54 0.04 0.73 | -0.91 -0.18 1.38 | 0.26 -0.14 1.83 | -0.47 2.49 -0.35 | 1.39 -0.19 -0.10 | 0.10 0.04 0.04 |
| Ca4 | 0.12 0.32 -1.18 | 0.44 -0.45 0.28 | 0.21 -0.15 -1.03 | -0.41 -0.16 -0.25 | -1.42 -0.18 -0.02 | -0.45 -0.56 1.24 |
| Ga1 | 0.11 -0.26 0.55 | 0.46 -0.07 1.32 | 0.29 -0.16 0.80 | -0.46 1.61 -0.15 | 0.57 -0.20 0.01 | -0.42 1.01 0.65 |
| Ga2 | 0.11 0.36 0.50 | 0.49 -0.37 1.43 | 0.32 -0.11 0.93 | -0.43 1.69 -0.19 | 0.55 -0.19 0.01 | 0.69 1.04 -0.47 |
| Br1 | -0.12 0.10 0.45 | 0.15 -1.02 1.57 | 0.53 -0.04 3.20 | -0.18 3.93 -0.22 | 2.23 -0.21 0.02 | 1.74 1.25 -0.36 |
| Br2 | -0.37 -0.01 -0.94 | 0.86 -0.22 -0.88 | 0.24 -0.16 -2.43 | -0.39 -1.38 -0.35 | -2.51 -0.10 -0.17 | 0.07 0.07 -0.04 |
| Br3 | -0.11 -0.37 -1.03 | 0.23 0.01 -0.24 | 0.50 0.02 -2.08 | -0.32 -1.37 -0.20 | -2.57 -0.22 0.01 | -0.21 -0.03 -0.44 |
| Br4 | -0.01 0.22 -1.12 | 0.20 -0.20 -0.12 | 0.39 -0.12 -2.21 | -0.30 -1.36 -0.12 | -2.61 -0.21 0.09 | 0.39 -0.04 0.62 |
| Br5 | -0.12 0.17 0.54 | -0.34 0.62 1.40 | 0.17 -0.11 3.02 | -0.79 3.20 -0.15 | 2.57 -0.35 -0.01 | -0.95 0.98 0.55 |
| Br6 | -0.03 0.12 0.41 | -0.25 -0.06 0.74 | 0.26 -0.09 0.81 | -0.43 1.77 -0.44 | 0.66 -0.33 -0.18 | 0.14 3.65 -0.23 |

They add this to e, in C/m²:

```
 0.013   0.032  -0.021  -0.014   0.067  -0.010
-0.010   0.002  -0.001   0.075   0.007  -0.091
 0.032   0.073  -0.075   0.004   0.008  -0.001
```

So the whole tensor is:

```
 0.038   0.021  -0.023  -0.014  -0.005  -0.011
-0.010   0.000   0.002   0.013   0.005  -0.112
 0.002   0.047  -0.003   0.007  -0.001  -0.002
```

Its largest entry has a size of 0.11 ± 0.01 C/m². Worked out again, it changes by 0.010 with every frequency raised by 0.07%, as the tests moved the first frozen mode, with its noise added in quadrature.

The same shifts lower the elastic constants by ΛᵀΦ⁻¹Λ/V, from a mean of 105.9 GPa for C₁₁, C₂₂ and C₃₃ with the atoms held to 37.1. At zero field, in GPa, they are:

```
52.6  17.6   5.6  -0.9  -1.0   0.2
17.6  48.7   6.1   1.0   0.3  -0.1
 5.6   6.1  10.0   0.3   0.5   0.1
-0.9   1.0   0.3   6.0   0.3  -0.4
-1.0   0.3   0.5   0.3   3.5  -0.4
 0.2  -0.1   0.1  -0.4  -0.4  14.7
```

The response to a stress is d = e C⁻¹, in pC/N:

```
 0.80   0.56  -3.00  -2.12  -0.80  -0.79
-0.15  -0.03   0.29   1.67   0.39  -7.55
-0.25   1.14  -0.87   1.01  -0.41  -0.14
```

Over all directions, the largest longitudinal coefficient, the charge on two faces for a force across them, is 3.0 ± 0.4 pC/N, along (-0.45, 0.78, 0.44). Worked out again, it changes by 0.31 with every frequency raised by 0.07%, as the tests moved the first frozen mode, with its noise added in quadrature. The strained cells' mesh, cutoff and step weren't tested, and aren't in these error bars. In Kelvin's form, which doubles the shear constants, the lowest eigenvalue of the elastic constants is 6.5 GPa.

The log of the vibrations tells of the spins.

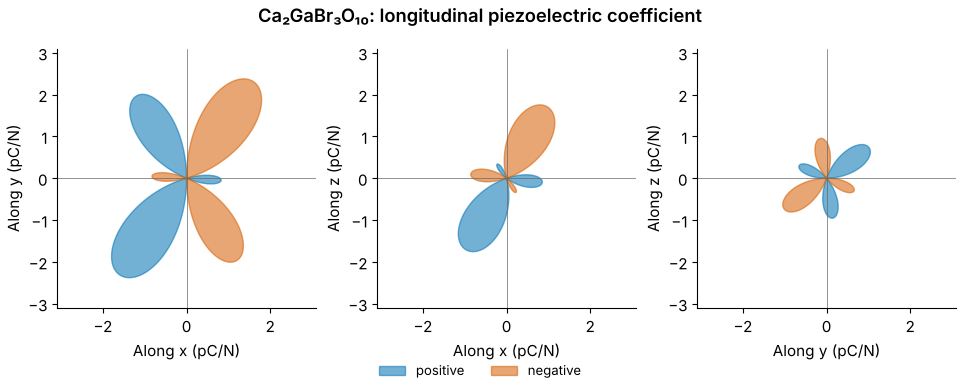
The longitudinal piezoelectric coefficient of polymorph S15 of Ca2GaBr3O10 in the three Cartesian planes. The distance from the centre is its size along that direction, and the colour its sign. A plane that looks empty has almost none.

## Polarisation

The point group 1 is polar. A polarisation has a meaning only against a non-polar reference, and no centrosymmetric arrangement was found in this cell, so none is given.

## Second harmonics

The second-harmonic coefficients weren't calculated, since third-order perturbation theory was used only without spin.

The error bars are numerical, and rounded up. They leave out the functional's own error, which is usually the larger, and all effects of temperature.

```
Our DFT code, r²SCAN+rVV10 with spin, the stress and forces of a strained cell: 32 atoms (P1 at rest), 5×4×2 k-points, 500 eV, 22 s (median of 12 runs) on one NVIDIA H100 GPU
```

## Limits

All values are at 0 K, for a single domain.
